# Powder patterns and thermal motion: BaTi12Zn4, polymorph F1

DFT here is VASP in r²SCAN+rVV10.

BaTi12Zn4 is treated as an alloy, with no charges.

The phonons here are calculated in the learned interatomic potential that was used for the structure search.

A powder pattern is how a laboratory would recognise the phase. The lines' places follow from the cell by Bragg's law, λ = 2d sin θ, and their strengths from the structure factor F = Σ f·exp(−2π² g·U·g)·exp(2πi g·r), summed over the atoms. Here g is the reciprocal vector of length 1/d, r an atom's place, U its tensor of mean square displacements, and f its scattering strength. For X-rays f starts at the atomic number and falls with sin θ/λ, and for neutrons it's a fixed length, which doesn't grow with the atomic number. Both come from standard tables for neutral, natural atoms. The wavelength is set to λ = 1.5406 Å (copper Kα₁) throughout.

Polymorph F1's values are those of ordering F1-64 (Immm, 34 atoms) alone. It stands for 98% of the weight at 300 K, which is its own and that of any other orderings that weren't calculated and are assigned to it. It is periodic, so disorder among the sites isn't included.

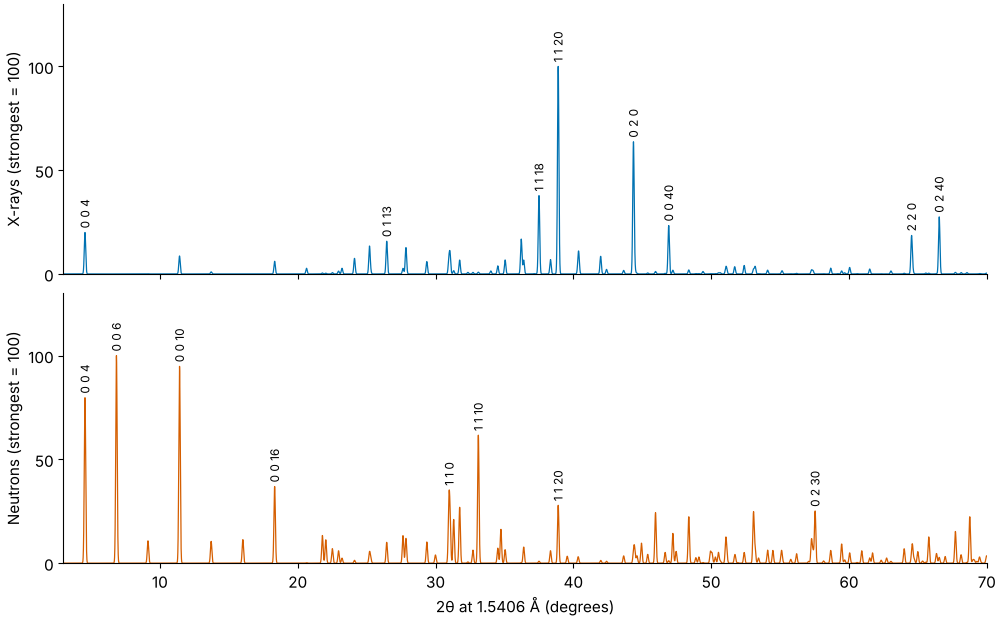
The calculated powder pattern of F1, for X-rays (top) and neutrons (bottom). Lines are given a full width of 0.12°, and some strong peaks are labelled, in the conventional cell of F1, by the reflection that adds the most at their top.

## Polymorph F1

DFT's static cell, in Immm, has a = 4.064, b = 4.065 and c = 77.297 Å, with α = 90.0°, β = 90.0° and γ = 90.0°. The thermal strain comes from the learned potential's phonons in twelve strained cells. To first order it is the elastic compliance times Σ E·γ/V, where E is a mode's energy with its zero-point part, γ its Grüneisen tensor and V the volume. At 300 K that gives 0.41%, 0.41% and 0.13% along a, b and c. The cell then has a = 4.081, b = 4.081 and c = 77.399 Å, with α = 90.0°, β = 90.0° and γ = 90.0°, which is 1.0% larger in volume. The fractional coordinates are left as DFT's.

### Thermal motion

An atom of mass m has U = Σ E·e·e*/(m·ω²), averaged over the mesh's wave vectors and summed over the branches, where E is a mode's energy with its zero-point part and e the atom's part of its eigenvector. These come from the learned potential's harmonic phonons, on a mesh of 16×16×2. A finite mesh misses a little of the longest waves' motion. At 300 K the distinct sites have the following, in Å², with B = 8π²U for the mean.

| Element and Wyckoff letter | x | y | z | Least U | Middle | Greatest | Mean U | B |
| --- | --- | --- | --- | --- | --- | --- | --- | --- |
| Zn i | 0.0000 | 0.0000 | 0.6011 | 0.0066 | 0.0082 | 0.0084 | 0.0078 | 0.61 |
| Zn j | 0.0000 | 0.5000 | 0.5255 | 0.0067 | 0.0067 | 0.0071 | 0.0068 | 0.54 |
| Ti c | 0.5000 | 0.5000 | 0.0000 | 0.0065 | 0.0068 | 0.0071 | 0.0068 | 0.54 |
| Ti j | 0.5000 | 0.0000 | 0.9231 | 0.0061 | 0.0061 | 0.0063 | 0.0062 | 0.49 |
| Ti j | 0.5000 | 0.0000 | 0.8224 | 0.0074 | 0.0089 | 0.0090 | 0.0084 | 0.67 |
| Ba i | 0.5000 | 0.5000 | 0.7756 | 0.0143 | 0.0143 | 0.0165 | 0.0151 | 1.19 |
| Ti i | 0.0000 | 0.0000 | 0.6520 | 0.0075 | 0.0075 | 0.0081 | 0.0077 | 0.61 |
| Ti j | 0.0000 | 0.5000 | 0.6254 | 0.0061 | 0.0062 | 0.0068 | 0.0064 | 0.50 |
| Ti i | 0.0000 | 0.0000 | 0.5512 | 0.0062 | 0.0066 | 0.0067 | 0.0065 | 0.51 |
| Zn i | 0.5000 | 0.5000 | 0.6011 | 0.0067 | 0.0082 | 0.0084 | 0.0078 | 0.61 |
| Ti j | 0.5000 | 0.0000 | 0.5245 | 0.0061 | 0.0070 | 0.0070 | 0.0067 | 0.53 |
| Ti a | 0.0000 | 0.0000 | 0.0000 | 0.0065 | 0.0068 | 0.0071 | 0.0068 | 0.54 |
| Ti j | 0.0000 | 0.5000 | 0.9234 | 0.0059 | 0.0060 | 0.0071 | 0.0063 | 0.50 |
| Ti j | 0.0000 | 0.5000 | 0.8223 | 0.0074 | 0.0089 | 0.0090 | 0.0084 | 0.67 |
| Zn i | 0.0000 | 0.0000 | 0.7988 | 0.0119 | 0.0153 | 0.0153 | 0.0142 | 1.12 |
| Ti i | 0.5000 | 0.5000 | 0.6517 | 0.0073 | 0.0073 | 0.0081 | 0.0076 | 0.60 |
| Ti j | 0.5000 | 0.0000 | 0.6254 | 0.0062 | 0.0062 | 0.0069 | 0.0064 | 0.51 |
| Ti i | 0.5000 | 0.5000 | 0.5512 | 0.0062 | 0.0066 | 0.0067 | 0.0065 | 0.51 |

| T (K) | Mean U of Zn | Mean U of Ti | Mean U of Ba |
| --- | --- | --- | --- |
| 0 | 0.0021 | 0.0021 | 0.0020 |
| 100 | 0.0036 | 0.0030 | 0.0053 |
| 200 | 0.0063 | 0.0049 | 0.0101 |
| 300 | 0.0091 | 0.0070 | 0.0151 |
| 400 | 0.0121 | 0.0092 | 0.0200 |
| 600 | 0.0180 | 0.0136 | 0.0300 |
| 900 | 0.0269 | 0.0203 | 0.0449 |

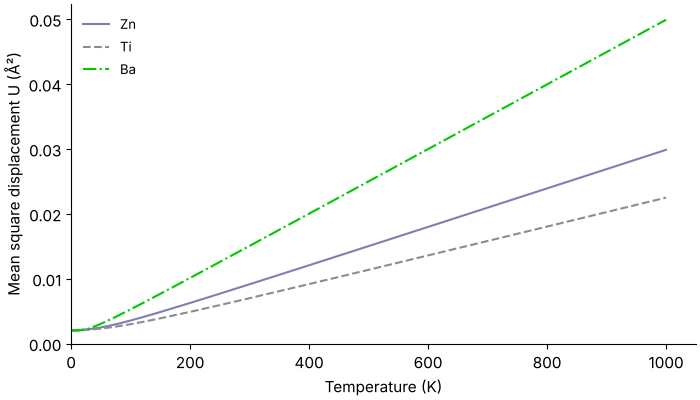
The harmonic mean square displacement along one direction in F1, averaged over directions and over each element's atoms. What remains at 0 K is zero-point motion.

### The strongest X-ray line, worked through

For 1 1 20, d = 2.3133 Å, so 2θ = 38.90° and sin θ/λ = 0.2161 per Å. Each element's sum is over its atoms in the calculated cell of 34, and holds their phases and thermal factors.

| Element | f (electrons) | Sum, real part | Imaginary part |
| --- | --- | --- | --- |
| Zn | 23.69 | 7.673 | 0.000 |
| Ti | 15.56 | 22.920 | 0.000 |
| Ba | 43.56 | −1.886 | 0.000 |

Adding f times each sum gives |F| = 456.2 electrons. The line's strength is |F|² times the number of equivalent reflections, 8, times the Lorentz and polarisation factor (1 + cos²2θ)/(sin²θ·cos θ) = 15.4. Neutrons have the same form without the factor 1 + cos²2θ.

### Lines

From 2θ = 3.1° to 70°, 151 distinct reflections reach 1% of the strongest for X-rays or for neutrons. These are the 150 strongest. Reflections that overlap are listed apart.

| h k l | d (Å) | 2θ (°) | Equivalents | X-ray F (electrons) | X-ray strength (strongest = 100) | Neutron F (fm) | Neutron strength (strongest = 100) |
| --- | --- | --- | --- | --- | --- | --- | --- |
| 0 0 4 | 19.3496 | 4.56 | 2 | 45.0 | 20.0 | 18.6 | 79.7 |
| 0 0 6 | 12.8998 | 6.85 | 2 | 2.2 | 0.0 | 31.3 | 100.0 |
| 0 0 8 | 9.6748 | 9.13 | 2 | 5.8 | 0.1 | 13.7 | 10.8 |
| 0 0 10 | 7.7399 | 11.42 | 2 | 74.6 | 8.7 | 50.7 | 94.8 |
| 0 0 12 | 6.4499 | 13.72 | 2 | 30.6 | 1.0 | 20.2 | 10.5 |
| 0 0 14 | 5.5285 | 16.02 | 2 | 6.7 | 0.0 | 24.5 | 11.3 |
| 0 0 16 | 4.8374 | 18.33 | 2 | 101.4 | 6.1 | 50.4 | 36.9 |
| 0 0 18 | 4.2999 | 20.64 | 2 | 76.7 | 2.7 | 4.5 | 0.2 |
| 0 1 1 | 4.0755 | 21.79 | 4 | 17.2 | 0.2 | 19.6 | 8.0 |
| 1 0 1 | 4.0749 | 21.79 | 4 | 16.3 | 0.2 | 16.1 | 5.4 |
| 0 1 3 | 4.0310 | 22.03 | 4 | 17.6 | 0.3 | 11.9 | 2.9 |
| 1 0 3 | 4.0305 | 22.04 | 4 | 11.6 | 0.1 | 20.4 | 8.4 |
| 0 1 5 | 3.9463 | 22.51 | 4 | 6.5 | 0.0 | 16.8 | 5.5 |
| 1 0 5 | 3.9458 | 22.52 | 4 | 28.1 | 0.6 | 8.8 | 1.5 |
| 0 0 20 | 3.8699 | 22.96 | 2 | 60.9 | 1.4 | 25.3 | 6.0 |
| 0 1 7 | 3.8287 | 23.21 | 4 | 49.0 | 1.7 | 7.7 | 1.1 |
| 1 0 7 | 3.8282 | 23.22 | 4 | 36.6 | 1.0 | 8.5 | 1.3 |
| 0 1 9 | 3.6870 | 24.12 | 4 | 74.0 | 3.7 | 3.2 | 0.2 |
| 1 0 9 | 3.6866 | 24.12 | 4 | 75.7 | 3.8 | 8.4 | 1.2 |
| 0 1 11 | 3.5303 | 25.21 | 4 | 99.0 | 6.0 | 9.3 | 1.3 |
| 1 0 11 | 3.5299 | 25.21 | 4 | 108.7 | 7.2 | 15.4 | 3.7 |
| 0 0 22 | 3.5181 | 25.30 | 2 | 57.2 | 1.0 | 17.0 | 2.3 |
| 0 1 13 | 3.3662 | 26.46 | 4 | 129.5 | 9.3 | 25.1 | 9.0 |
| 1 0 13 | 3.3659 | 26.46 | 4 | 108.6 | 6.5 | 8.4 | 1.0 |
| 0 0 24 | 3.2249 | 27.64 | 2 | 103.4 | 2.7 | 45.0 | 13.2 |
| 0 1 15 | 3.2010 | 27.85 | 4 | 96.9 | 4.7 | 4.7 | 0.3 |
| 1 0 15 | 3.2007 | 27.85 | 4 | 127.6 | 8.1 | 30.0 | 11.7 |
| 0 1 17 | 3.0389 | 29.37 | 4 | 97.7 | 4.2 | 29.4 | 10.1 |
| 1 0 17 | 3.0387 | 29.37 | 4 | 62.6 | 1.7 | 2.4 | 0.1 |
| 0 0 26 | 2.9769 | 29.99 | 2 | 11.8 | 0.0 | 26.5 | 3.9 |
| 1 1 0 | 2.8856 | 30.97 | 4 | 121.1 | 5.8 | 45.4 | 21.8 |
| 0 1 19 | 2.8831 | 30.99 | 4 | 11.6 | 0.1 | 11.9 | 1.5 |
| 1 0 19 | 2.8829 | 30.99 | 4 | 45.7 | 0.8 | 23.5 | 5.8 |
| 1 1 2 | 2.8776 | 31.05 | 8 | 106.7 | 8.9 | 29.6 | 18.4 |
| 1 1 4 | 2.8540 | 31.32 | 8 | 45.3 | 1.6 | 31.9 | 21.0 |
| 1 1 6 | 2.8160 | 31.75 | 8 | 94.6 | 6.7 | 36.5 | 26.9 |
| 0 1 21 | 2.7353 | 32.71 | 4 | 14.2 | 0.1 | 14.0 | 1.9 |
| 1 0 21 | 2.7351 | 32.72 | 4 | 43.7 | 0.7 | 21.5 | 4.4 |
| 1 1 10 | 2.7038 | 33.11 | 8 | 35.4 | 0.9 | 57.5 | 61.6 |
| 1 1 12 | 2.6340 | 34.01 | 8 | 47.3 | 1.4 | 0.8 | 0.0 |
| 0 1 23 | 2.5964 | 34.52 | 4 | 88.7 | 2.5 | 28.7 | 7.1 |
| 1 0 23 | 2.5962 | 34.52 | 4 | 67.7 | 1.4 | 3.4 | 0.1 |
| 0 0 30 | 2.5800 | 34.74 | 2 | 4.4 | 0.0 | 61.8 | 16.3 |
| 1 1 14 | 2.5581 | 35.05 | 8 | 105.6 | 6.7 | 19.7 | 6.5 |
| 1 1 16 | 2.4782 | 36.22 | 8 | 172.7 | 16.8 | 4.0 | 0.2 |
| 0 1 25 | 2.4665 | 36.40 | 4 | 103.1 | 3.0 | 5.8 | 0.3 |
| 1 0 25 | 2.4664 | 36.40 | 4 | 115.6 | 3.7 | 30.9 | 7.5 |
| 1 1 18 | 2.3961 | 37.51 | 8 | 269.2 | 37.7 | 7.9 | 0.9 |
| 0 1 27 | 2.3458 | 38.34 | 4 | 120.6 | 3.6 | 26.6 | 5.1 |
| 1 0 27 | 2.3457 | 38.34 | 4 | 115.7 | 3.3 | 11.5 | 0.9 |
| 1 1 20 | 2.3133 | 38.90 | 8 | 456.2 | 100.0 | 44.8 | 27.9 |
| 0 0 34 | 2.2764 | 39.56 | 2 | 6.1 | 0.0 | 31.4 | 3.3 |
| 0 1 29 | 2.2337 | 40.35 | 4 | 106.8 | 2.5 | 12.8 | 1.1 |
| 1 0 29 | 2.2336 | 40.35 | 4 | 101.8 | 2.3 | 16.9 | 1.9 |
| 1 1 22 | 2.2311 | 40.39 | 8 | 130.1 | 7.5 | 4.4 | 0.3 |
| 1 1 24 | 2.1504 | 41.98 | 8 | 144.4 | 8.5 | 0.3 | 0.0 |
| 0 0 36 | 2.1500 | 41.99 | 2 | 20.0 | 0.0 | 20.8 | 1.3 |
| 1 0 31 | 2.1297 | 42.41 | 4 | 81.8 | 1.3 | 11.4 | 0.8 |
| 1 1 26 | 2.0719 | 43.65 | 8 | 67.6 | 1.7 | 17.6 | 3.5 |
| 0 2 0 | 2.0406 | 44.36 | 2 | 593.0 | 31.5 | 27.0 | 2.0 |
| 2 0 0 | 2.0403 | 44.36 | 2 | 593.0 | 31.5 | 27.0 | 2.0 |
| 0 2 2 | 2.0378 | 44.42 | 4 | 38.9 | 0.3 | 19.4 | 2.1 |
| 2 0 2 | 2.0375 | 44.43 | 4 | 38.9 | 0.3 | 19.4 | 2.1 |
| 0 0 38 | 2.0368 | 44.44 | 2 | 159.1 | 2.3 | 32.7 | 2.9 |
| 0 2 4 | 2.0293 | 44.62 | 4 | 27.7 | 0.1 | 17.8 | 1.7 |
| 2 0 4 | 2.0290 | 44.62 | 4 | 27.7 | 0.1 | 17.8 | 1.7 |
| 0 2 6 | 2.0155 | 44.94 | 4 | 5.6 | 0.0 | 29.9 | 4.8 |
| 2 0 6 | 2.0152 | 44.94 | 4 | 5.6 | 0.0 | 29.9 | 4.8 |
| 1 1 28 | 1.9961 | 45.40 | 8 | 37.2 | 0.5 | 15.0 | 2.4 |
| 0 2 10 | 1.9732 | 45.96 | 4 | 60.1 | 0.6 | 48.5 | 12.2 |
| 2 0 10 | 1.9729 | 45.96 | 4 | 60.1 | 0.6 | 48.5 | 12.2 |
| 0 2 12 | 1.9455 | 46.65 | 4 | 24.3 | 0.1 | 19.0 | 1.8 |
| 2 0 12 | 1.9453 | 46.65 | 4 | 24.3 | 0.1 | 19.0 | 1.8 |
| 0 1 35 | 1.9443 | 46.68 | 4 | 13.4 | 0.0 | 16.5 | 1.4 |
| 0 0 40 | 1.9350 | 46.92 | 2 | 543.8 | 23.3 | 21.9 | 1.2 |
| 1 1 30 | 1.9233 | 47.22 | 8 | 75.8 | 1.8 | 38.1 | 14.3 |
| 0 2 14 | 1.9143 | 47.45 | 4 | 1.0 | 0.0 | 24.1 | 2.8 |
| 2 0 14 | 1.9141 | 47.46 | 4 | 1.0 | 0.0 | 24.1 | 2.8 |
| 0 2 16 | 1.8801 | 48.37 | 4 | 80.8 | 1.0 | 48.6 | 11.2 |
| 2 0 16 | 1.8799 | 48.38 | 4 | 80.8 | 1.0 | 48.6 | 11.2 |
| 1 0 37 | 1.8615 | 48.89 | 4 | 33.6 | 0.2 | 22.2 | 2.3 |
| 1 1 32 | 1.8537 | 49.11 | 8 | 24.2 | 0.2 | 17.9 | 3.0 |
| 1 2 1 | 1.8246 | 49.94 | 8 | 14.4 | 0.1 | 15.7 | 2.2 |
| 2 1 1 | 1.8244 | 49.95 | 8 | 14.9 | 0.1 | 18.9 | 3.2 |
| 1 2 3 | 1.8205 | 50.06 | 8 | 10.2 | 0.0 | 19.5 | 3.4 |
| 2 1 3 | 1.8204 | 50.07 | 8 | 15.4 | 0.1 | 11.7 | 1.2 |
| 2 1 5 | 1.8124 | 50.30 | 8 | 4.0 | 0.0 | 16.1 | 2.3 |
| 0 2 20 | 1.8050 | 50.52 | 4 | 44.5 | 0.3 | 24.2 | 2.6 |
| 2 0 20 | 1.8048 | 50.53 | 4 | 44.5 | 0.3 | 24.2 | 2.6 |
| 1 1 34 | 1.7872 | 51.06 | 8 | 99.0 | 2.6 | 36.0 | 11.2 |
| 0 1 39 | 1.7847 | 51.14 | 4 | 37.0 | 0.2 | 23.4 | 2.4 |
| 1 2 11 | 1.7666 | 51.70 | 8 | 83.3 | 1.8 | 14.5 | 1.8 |
| 2 1 11 | 1.7665 | 51.71 | 8 | 75.3 | 1.4 | 8.5 | 0.6 |
| 0 2 22 | 1.7652 | 51.75 | 4 | 42.2 | 0.2 | 16.4 | 1.1 |
| 2 0 22 | 1.7650 | 51.75 | 4 | 42.2 | 0.2 | 16.4 | 1.1 |
| 1 2 13 | 1.7450 | 52.39 | 8 | 81.9 | 1.6 | 7.6 | 0.5 |
| 2 1 13 | 1.7448 | 52.40 | 8 | 99.6 | 2.4 | 23.7 | 4.7 |
| 0 2 24 | 1.7244 | 53.07 | 4 | 83.0 | 0.8 | 43.4 | 7.7 |
| 2 0 24 | 1.7242 | 53.07 | 4 | 83.0 | 0.8 | 43.4 | 7.7 |
| 1 1 36 | 1.7240 | 53.08 | 8 | 50.1 | 0.6 | 33.4 | 9.1 |
| 1 2 15 | 1.7206 | 53.19 | 8 | 98.8 | 2.3 | 28.5 | 6.6 |
| 2 1 15 | 1.7205 | 53.19 | 8 | 72.5 | 1.2 | 3.9 | 0.1 |
| 1 0 41 | 1.7133 | 53.44 | 4 | 31.8 | 0.1 | 20.5 | 1.7 |
| 2 1 17 | 1.6939 | 54.10 | 8 | 76.4 | 1.3 | 28.0 | 6.2 |
| 0 2 26 | 1.6831 | 54.47 | 4 | 6.9 | 0.0 | 25.8 | 2.6 |
| 2 0 26 | 1.6829 | 54.48 | 4 | 6.9 | 0.0 | 25.8 | 2.6 |
| 1 2 19 | 1.6656 | 55.10 | 8 | 36.7 | 0.3 | 22.6 | 3.9 |
| 2 1 19 | 1.6654 | 55.10 | 8 | 7.0 | 0.0 | 11.7 | 1.0 |
| 1 1 38 | 1.6640 | 55.15 | 8 | 78.7 | 1.4 | 16.0 | 2.0 |
| 1 2 21 | 1.6356 | 56.19 | 8 | 35.6 | 0.3 | 20.6 | 3.2 |
| 2 1 21 | 1.6354 | 56.20 | 8 | 9.5 | 0.0 | 13.6 | 1.4 |
| 1 1 40 | 1.6071 | 57.28 | 8 | 96.5 | 1.9 | 39.6 | 11.3 |
| 2 1 23 | 1.6042 | 57.39 | 8 | 70.5 | 1.0 | 27.3 | 5.4 |
| 0 2 30 | 1.6005 | 57.54 | 4 | 0.4 | 0.0 | 59.2 | 12.6 |
| 2 0 30 | 1.6003 | 57.55 | 4 | 0.4 | 0.0 | 59.2 | 12.5 |
| 1 2 25 | 1.5722 | 58.67 | 8 | 91.6 | 1.6 | 29.3 | 6.0 |
| 2 1 25 | 1.5721 | 58.68 | 8 | 79.7 | 1.2 | 5.0 | 0.2 |
| 1 1 42 | 1.5531 | 59.47 | 8 | 88.7 | 1.5 | 36.8 | 9.2 |
| 0 0 50 | 1.5480 | 59.69 | 2 | 108.9 | 0.5 | 30.5 | 1.6 |
| 1 2 27 | 1.5395 | 60.05 | 8 | 90.7 | 1.5 | 10.5 | 0.7 |
| 2 1 27 | 1.5395 | 60.05 | 8 | 95.8 | 1.7 | 25.1 | 4.2 |
| 0 2 34 | 1.5195 | 60.92 | 4 | 7.5 | 0.0 | 30.1 | 3.0 |
| 2 0 34 | 1.5193 | 60.93 | 4 | 7.5 | 0.0 | 30.1 | 3.0 |
| 1 2 29 | 1.5065 | 61.50 | 8 | 81.3 | 1.1 | 15.8 | 1.6 |
| 2 1 29 | 1.5064 | 61.51 | 8 | 85.0 | 1.2 | 11.8 | 0.9 |
| 1 1 44 | 1.5020 | 61.71 | 8 | 13.1 | 0.0 | 27.7 | 4.9 |
| 0 0 52 | 1.4884 | 62.33 | 2 | 50.0 | 0.1 | 29.9 | 1.4 |
| 0 2 36 | 1.4801 | 62.72 | 4 | 14.4 | 0.0 | 19.9 | 1.2 |
| 2 0 36 | 1.4800 | 62.73 | 4 | 14.4 | 0.0 | 19.9 | 1.2 |
| 1 1 46 | 1.4535 | 64.00 | 8 | 45.5 | 0.3 | 33.8 | 6.9 |
| 2 2 0 | 1.4428 | 64.54 | 4 | 473.7 | 17.3 | 27.0 | 2.2 |
| 2 2 2 | 1.4418 | 64.59 | 8 | 31.6 | 0.2 | 18.3 | 2.0 |
| 0 2 38 | 1.4416 | 64.60 | 4 | 127.1 | 1.2 | 31.3 | 2.9 |
| 2 0 38 | 1.4415 | 64.60 | 4 | 127.1 | 1.2 | 31.3 | 2.9 |
| 2 2 4 | 1.4388 | 64.74 | 8 | 21.4 | 0.1 | 17.0 | 1.7 |
| 2 2 6 | 1.4339 | 64.99 | 8 | 6.6 | 0.0 | 28.6 | 4.9 |
| 2 2 10 | 1.4184 | 65.79 | 8 | 49.2 | 0.4 | 46.4 | 12.6 |
| 2 2 12 | 1.4080 | 66.33 | 8 | 19.9 | 0.1 | 17.9 | 1.9 |
| 1 1 48 | 1.4076 | 66.36 | 8 | 2.1 | 0.0 | 13.8 | 1.1 |
| 2 1 35 | 1.4075 | 66.36 | 8 | 10.3 | 0.0 | 15.7 | 1.4 |
| 0 2 40 | 1.4041 | 66.54 | 4 | 437.4 | 13.8 | 22.0 | 1.4 |
| 2 0 40 | 1.4040 | 66.55 | 4 | 437.4 | 13.8 | 22.0 | 1.4 |
| 2 2 14 | 1.3960 | 66.98 | 8 | 0.0 | 0.0 | 23.6 | 3.2 |
| 2 2 16 | 1.3826 | 67.72 | 8 | 67.6 | 0.6 | 46.8 | 12.3 |
| 0 0 56 | 1.3821 | 67.74 | 2 | 62.8 | 0.1 | 48.4 | 3.3 |
| 1 2 37 | 1.3752 | 68.13 | 8 | 27.1 | 0.1 | 21.2 | 2.5 |
| 0 1 53 | 1.3750 | 68.14 | 4 | 76.5 | 0.4 | 19.9 | 1.1 |
| 1 1 50 | 1.3641 | 68.76 | 8 | 5.1 | 0.0 | 63.6 | 22.3 |
| 2 2 20 | 1.3519 | 69.47 | 8 | 37.3 | 0.2 | 23.2 | 2.9 |
| 2 1 39 | 1.3433 | 69.98 | 8 | 30.5 | 0.1 | 22.4 | 2.7 |

## Limits

Texture, absorption, anomalous scattering and diffuse scattering are left out. Each ordering is periodic, so lines that come only from its order would be weaker, broader or absent in a disordered sample.
